# The orderings of Ba5MgZnFeAgBr18 on framework F1

The nominal charges in Ba5MgZnFeAgBr18 are Ba +2, Mg +2, Zn +2, Fe +2, Ag +2 and Br -1. This lists ways in which its elements can be arranged on one framework, each relaxed, atoms and cell together. These energies come from a learned interatomic potential, not from DFT, and are for static structures at zero pressure.

Framework F1 was taken from state S1. In its cell of 54 atoms, Mg, Fe, Zn and Ag share sites, which gives 2520 arrangements. With the shared sites taken as alike it has space group P1, and 2 symmetry operations map the cell on itself. Symmetry leaves 1272 distinct ones, and all were relaxed. In 5 the atoms left the framework as they relaxed.

The mean cell, in Å and degrees: a 12.444, b 12.080, c 12.627, α 108.6, β 74.0, γ 111.4
Its other atoms, in fractional coordinates:
Ba 0.432 0.509 0.413
Ba 0.886 0.465 0.220
Ba 0.655 0.008 0.318
Ba 0.482 0.713 0.982
Ba 0.151 0.915 0.137
Ba 0.934 0.007 0.912
Ba 0.388 0.967 0.720
Ba 0.148 0.512 0.820
Ba 0.982 0.215 0.485
Ba 0.656 0.420 0.640
Br 0.043 0.299 0.029
Br 0.443 0.683 0.248
Br 0.871 0.723 0.205
Br 0.504 0.259 0.404
Br 0.309 0.796 0.894
Br 0.237 0.673 0.594
Br 0.037 0.693 0.415
Br 0.172 0.644 0.118
Br 0.351 0.429 0.979
Br 0.471 0.578 0.712
Br 0.822 0.732 0.712
Br 0.706 0.578 0.455
Br 0.120 0.935 0.681
Br 0.153 0.035 0.412
Br 0.385 0.950 0.455
Br 0.438 0.976 0.156
Br 0.724 0.848 0.071
Br 0.150 0.426 0.314
Br 0.547 0.803 0.525
Br 0.941 0.184 0.752
Br 0.374 0.224 0.698
Br 0.004 0.762 0.912
Br 0.806 0.294 0.397
Br 0.734 0.172 0.097
Br 0.537 0.191 0.922
Br 0.673 0.149 0.626
Br 0.854 0.930 0.488
Br 0.967 0.074 0.218
Br 0.319 0.230 0.212
Br 0.206 0.078 0.955
Br 0.617 0.432 0.184
Br 0.650 0.534 0.912
Br 0.881 0.447 0.956
Br 0.941 0.476 0.657
Br 0.225 0.347 0.574
Br 0.650 0.927 0.814
The shared sites:
1 0.212 0.292 0.097
2 0.035 0.704 0.624
3 0.230 0.660 0.312
4 0.318 0.137 0.512
5 0.707 0.788 0.601
6 0.527 0.200 0.134
7 0.731 0.168 0.821
8 0.815 0.641 0.016

Each line gives the elements on the shared sites in that order, the space group before relaxing if it isn't P1, the number of arrangements that symmetry makes the same as this one, the relaxed volume in Å³/atom, and the energy in meV per atom above the lowest state of Ba5MgZnFeAgBr18 that the search found. These are the 100 lowest of the 1272, in no order.

Mg Mg Ag Fe Fe Zn Ag Zn, ×2, 30.29, +7.3
Fe Mg Mg Zn Fe Ag Ag Zn, ×2, 30.50, +9.3
Fe Fe Ag Mg Ag Zn Zn Mg, ×2, 30.53, +10.7
Fe Ag Mg Zn Fe Ag Mg Zn, ×1, 30.74, +13.6
Mg Mg Ag Fe Zn Fe Ag Zn, ×2, 30.34, +6.8
Mg Fe Ag Mg Zn Zn Ag Fe, ×2, 30.91, +5.0
Mg Fe Ag Fe Mg Zn Ag Zn, ×2, 30.43, +8.3
Ag Zn Mg Fe Mg Fe Ag Zn, ×2, 30.79, +11.7
Zn Fe Ag Mg Zn Fe Ag Mg, ×1, 30.61, +8.5
Mg Fe Ag Fe Ag Zn Mg Zn, ×2, 30.64, +13.1
Zn Mg Ag Zn Mg Fe Ag Fe, ×2, 30.62, +8.0
Ag Mg Zn Zn Mg Fe Ag Fe, ×2, 30.76, +13.6
Ag Mg Ag Fe Mg Fe Zn Zn, ×2, 30.72, +13.7
Fe Mg Ag Fe Zn Ag Zn Mg, ×2, 30.47, +11.6
Mg Mg Ag Fe Ag Zn Zn Fe, ×2, 30.79, +13.5
Zn Fe Ag Mg Fe Zn Ag Mg, ×2, 30.16, +9.2
Fe Mg Ag Zn Mg Fe Ag Zn, ×2, 30.36, +3.4
Fe Mg Ag Fe Zn Zn Ag Mg, ×2, 30.25, +6.7
Mg Zn Ag Mg Fe Zn Ag Fe, ×2, 30.24, +7.1
Fe Mg Zn Mg Fe Ag Ag Zn, ×2, 30.63, +8.6
Mg Mg Ag Zn Fe Fe Ag Zn, ×2, 30.32, +5.3
Fe Zn Ag Mg Mg Zn Ag Fe, ×2, 30.27, +9.1
Fe Fe Ag Mg Zn Mg Ag Zn, ×2, 30.46, +5.5
Zn Mg Ag Fe Fe Mg Ag Zn, ×2, 30.42, +7.7
Fe Zn Zn Mg Fe Ag Ag Mg, ×2, 30.45, +10.2
Ag Mg Mg Zn Fe Fe Ag Zn, ×2, 30.33, +9.3
Fe Mg Ag Fe Ag Zn Mg Zn, ×2, 30.37, +10.2
Mg Fe Mg Zn Ag Zn Ag Fe, ×2, 30.78, +11.2
Zn Ag Mg Mg Fe Zn Ag Fe, ×2, 30.41, +11.8
Mg Ag Zn Mg Fe Zn Ag Fe, ×2, 30.67, +11.1
Mg Fe Ag Zn Mg Fe Ag Zn, ×1, 30.55, +3.1
Mg Fe Ag Fe Zn Zn Ag Mg, ×2, 30.60, +9.4
Fe Mg Ag Zn Fe Zn Ag Mg, ×2, 30.30, +2.7
Ag Mg Zn Fe Mg Zn Ag Fe, ×2, 30.70, +13.4
Fe Mg Zn Zn Mg Ag Ag Fe, ×2, 30.53, +12.2
Zn Fe Ag Mg Mg Fe Ag Zn, ×2, 30.31, +8.5
Zn Mg Ag Fe Mg Zn Ag Fe, ×2, 30.31, +10.2
Fe Mg Ag Fe Mg Ag Zn Zn, ×2, 30.54, +10.2
Fe Zn Mg Mg Zn Ag Ag Fe, ×2, 30.56, +11.9
Fe Zn Mg Zn Fe Ag Ag Mg, ×2, 30.44, +9.5
Fe Mg Ag Fe Mg Zn Ag Zn, ×2, 30.28, +4.6
Fe Mg Ag Zn Fe Ag Zn Mg, ×2, 30.64, +5.9
Zn Mg Ag Mg Fe Fe Ag Zn, ×2, 30.38, +5.2
Fe Mg Ag Fe Ag Mg Zn Zn, ×2, 30.48, +9.6
Ag Mg Zn Mg Fe Fe Ag Zn, ×2, 30.45, +8.8
Fe Mg Ag Mg Zn Zn Ag Fe, ×2, 30.29, +9.2
Ag Mg Fe Zn Fe Mg Ag Zn, ×2, 30.69, +9.9
Fe Zn Zn Mg Mg Ag Ag Fe, ×2, 30.75, +11.5
Fe Mg Ag Zn Fe Mg Ag Zn, ×1, 30.49, 0.0
Fe Zn Ag Mg Fe Zn Ag Mg, ×1, 30.23, +4.7
Mg Fe Ag Mg Zn Fe Ag Zn, ×2, 30.60, +5.6
Mg Mg Ag Fe Zn Zn Ag Fe, ×2, 30.33, +10.5
Fe Mg Ag Fe Ag Zn Zn Mg, ×2, 30.57, +9.4
Fe Zn Ag Mg Fe Ag Zn Mg, ×2, 30.53, +8.6
Mg Fe Ag Mg Fe Zn Ag Zn, ×2, 30.25, +6.4
Ag Zn Mg Mg Fe Fe Ag Zn, ×2, 30.34, +11.2
Zn Mg Ag Fe Fe Zn Ag Mg, ×2, 30.54, +8.1
Fe Mg Zn Zn Fe Ag Ag Mg, ×2, 30.56, +6.9
Zn Mg Zn Fe Mg Ag Ag Fe, ×2, 30.33, +13.1
Mg Zn Ag Mg Fe Fe Ag Zn, ×2, 30.37, +5.2
Fe Fe Ag Mg Zn Zn Ag Mg, ×2, 30.52, +4.5
Fe Mg Ag Zn Mg Zn Ag Fe, ×2, 30.41, +6.3
Mg Zn Ag Fe Mg Zn Ag Fe, ×1, 30.46, +8.9
Mg Fe Ag Mg Ag Zn Zn Fe, ×2, 30.91, +12.0
Zn Fe Ag Fe Mg Zn Ag Mg, ×2, 30.27, +11.9
Zn Mg Ag Fe Zn Fe Ag Mg, ×2, 30.44, +9.4
Fe Mg Zn Fe Mg Ag Ag Zn, ×2, 30.65, +12.5
Zn Fe Ag Zn Ag Mg Mg Fe, ×2, 30.56, +13.7
Fe Zn Mg Zn Mg Ag Ag Fe, ×2, 30.43, +14.0
Fe Zn Zn Fe Mg Ag Ag Mg, ×2, 30.97, +11.7
Mg Fe Ag Zn Mg Zn Ag Fe, ×2, 30.56, +5.5
Mg Fe Mg Zn Ag Fe Ag Zn, ×2, 30.58, +9.5
Mg Zn Mg Zn Fe Ag Ag Fe, ×2, 30.30, +7.3
Mg Mg Ag Zn Zn Fe Ag Fe, ×2, 30.40, +9.1
Fe Zn Ag Fe Mg Ag Mg Zn, ×2, 30.37, +10.6
Zn Ag Mg Mg Fe Fe Ag Zn, ×2, 30.62, +9.4
Zn Mg Ag Fe Zn Mg Ag Fe, ×1, 30.28, +11.0
Fe Fe Ag Mg Ag Zn Mg Zn, ×2, 30.39, +11.3
Fe Mg Ag Fe Zn Mg Ag Zn, ×2, 30.33, +6.0
Fe Zn Ag Mg Mg Fe Ag Zn, ×2, 30.25, +6.8
Mg Mg Ag Zn Fe Zn Ag Fe, ×2, 30.35, +6.6
Zn Fe Ag Mg Fe Mg Ag Zn, ×2, 30.23, +6.3
Fe Fe Ag Mg Ag Mg Zn Zn, ×2, 30.38, +10.2
Zn Mg Ag Mg Fe Zn Ag Fe, ×2, 30.58, +7.1
Fe Mg Ag Mg Zn Fe Ag Zn, ×2, 30.23, +6.3
Fe Zn Mg Mg Fe Ag Ag Zn, ×2, 30.49, +9.4
Fe Fe Mg Zn Ag Zn Ag Mg, ×2, 30.49, +13.8
Fe Fe Ag Mg Mg Zn Ag Zn, ×2, 30.40, +5.9
Fe Mg Ag Mg Fe Ag Zn Zn, ×2, 30.70, +6.2
Fe Mg Ag Fe Zn Ag Mg Zn, ×2, 30.35, +10.3
Zn Mg Ag Mg Zn Fe Ag Fe, ×2, 30.31, +12.1
Fe Mg Ag Mg Fe Zn Ag Zn, ×2, 30.31, +2.4
Ag Mg Ag Zn Mg Fe Zn Fe, ×2, 30.61, +13.9
Fe Ag Zn Mg Fe Ag Zn Mg, ×1, 30.75, +10.9
Ag Mg Zn Fe Mg Fe Ag Zn, ×2, 30.68, +9.1
Mg Zn Zn Mg Fe Ag Ag Fe, ×2, 30.44, +7.9
Zn Mg Ag Fe Mg Fe Ag Zn, ×2, 30.66, +4.9
Zn Fe Ag Mg Mg Zn Ag Fe, ×2, 30.40, +10.1
Mg Fe Zn Mg Ag Fe Ag Zn, ×2, 30.64, +13.0
Fe Mg Zn Fe Zn Ag Ag Mg, ×2, 30.63, +13.1

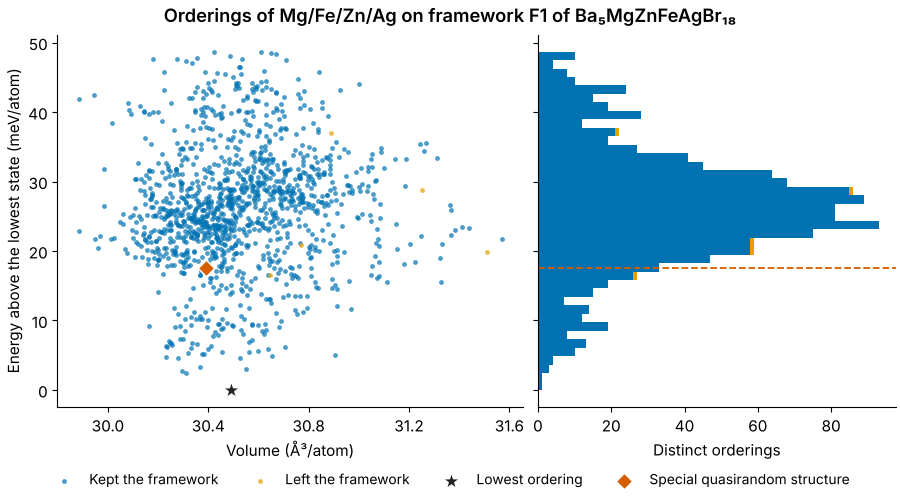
The 1,272 distinct orderings of Mg/Fe/Zn/Ag in the 54-atom cell of framework F1 lie from 0.0 to +48.7 meV/atom once relaxed. The special quasirandom structure lies at +17.5. The mean over all arrangements is +26.3. In 5 the atoms left the framework.
